# Bound pairs of defects: LiInAgAuI6, polymorph F1

The nominal charges in LiInAgAuI6 are Li +1, In +3, Ag +1, Au +1 and I -1.

Defects of opposite charge attract, and two antisites that undo each other can sit side by side. So the cheapest neutral exchanges or pairs of vacancies were put in one cell and relaxed, the first on its chosen site and the second on the nearest site of its kind. A vacancy near its own interstitial wasn't tried. Such a pair may heal, but where it doesn't it can be much cheaper than the two apart. Such a cell is neutral, but its dipole still meets its images. That is taken away as for two point charges, of the size that the two have when apart, in the static permittivity, and half of it joins the error bar, taken at their nominal charges if those are larger.

The supercell of 60 atoms, the settings of VASP's r²SCAN+rVV10, the formation energy and the crystal's chemical potentials are those of the native point defects. There the perfect cell's energy was −1486.7028 eV, and HSE06's band edges gave E_v = 1.704 eV and a gap of 2.69 eV.

## The Ag-on-Li antisite with the Li-on-Ag antisite

The two sites are 3.52 Å apart in the perfect crystal. VASP printed this energy after each step of the relaxation, in eV, and then these last iterations.

```
   1 F= -.14864047E+04 E0= -.14864047E+04  d E =-.467795E-12
   1 F= -.14865331E+04 E0= -.14865331E+04  d E =-.148653E+04
   2 F= -.14865539E+04 E0= -.14865539E+04  d E =-.148655E+04
   3 F= -.14865712E+04 E0= -.14865712E+04  d E =-.148657E+04
   4 F= -.14865784E+04 E0= -.14865784E+04  d E =-.148658E+04
   5 F= -.14865833E+04 E0= -.14865833E+04  d E =-.148658E+04
   6 F= -.14865873E+04 E0= -.14865873E+04  d E =-.148659E+04
   7 F= -.14865891E+04 E0= -.14865891E+04  d E =-.148659E+04
   8 F= -.14865876E+04 E0= -.14865876E+04  d E =-.148659E+04
   9 F= -.14865906E+04 E0= -.14865906E+04  d E =-.148659E+04
   1 F= -.14865912E+04 E0= -.14865912E+04  d E =-.667815E-18

       N       E                     dE             d eps       ncg     rms          rms(c)
...
DAV:   3    -0.148659441633E+04    0.31951E-01   -0.23613E-01   592   0.110E+00    0.151E+00
DAV:   4    -0.148658971645E+04    0.46999E-02   -0.94799E-02   528   0.640E-01    0.465E-01
DAV:   5    -0.148659217740E+04   -0.24609E-02   -0.30306E-02   624   0.357E-01    0.655E-01
DAV:   6    -0.148659176917E+04    0.40824E-03   -0.16830E-03   544   0.983E-02    0.527E-01
DAV:   7    -0.148659129322E+04    0.47595E-03   -0.99724E-04   496   0.724E-02    0.233E-01
DAV:   8    -0.148659118802E+04    0.10520E-03   -0.10894E-03   512   0.710E-02
   1 F= -.14865912E+04 E0= -.14865912E+04  d E =-.667815E-18

  free  energy   TOTEN  =     -1486.59118802 eV
  energy  without entropy=    -1486.59118802  energy(sigma->0) =    -1486.59118802
```

With the other k-point the same atoms gave this.

```
   1 F= -.14865960E+04 E0= -.14865960E+04  d E =-.170289E-17
```

Among the native defects, the two relaxed states gave these values.

| State | E_defect − E_perfect (eV) | Far atoms' constant (V) | E_corr (eV) | E_f against the pure elements, at E_F = 0 (eV) |
|---|---|---|---|---|
| Ag-on-Li antisite at 0 | −16.584 | 0.000 | 0.000 | 2.14 |
| Li-on-Ag antisite at 0 | 16.625 | 0.000 | 0.000 | −2.10 |

The pair's cell lies −1486.5912 − (−1486.7028) = 0.112 eV from the perfect one, and its largest force ended at 0.021 eV/Å. The relaxation and the second sampling of k took 12 min of wall time on 16 CPU cores. Far apart the two are cheapest at charges 0 and 0, where they cost (−16.584) + (0.000) + (16.625) + (0.000) = 0.041 eV, counting each one's difference and its correction. Their binding energy is 0.041 − (0.112) = −0.07 ± 0.01 eV, where a positive value means that they attract. The error bar covers the k-points, the corrections and the three relaxations, and leaves out strain between images and the functional. An exchange adds and removes nothing, so the pair costs 0.11 eV under any conditions.

## The Ag-on-Au antisite with the Au-on-Ag antisite

The two sites are 3.00 Å apart in the perfect crystal. VASP printed this energy after each step of the relaxation, in eV, and then these last iterations.

```
   1 F= -.14861218E+04 E0= -.14861218E+04  d E =-.221783E-16
   1 F= -.14862225E+04 E0= -.14862225E+04  d E =-.148622E+04
   2 F= -.14862447E+04 E0= -.14862447E+04  d E =-.148624E+04
   3 F= -.14862620E+04 E0= -.14862620E+04  d E =-.148626E+04
   4 F= -.14862671E+04 E0= -.14862671E+04  d E =-.148627E+04
   5 F= -.14862722E+04 E0= -.14862722E+04  d E =-.148627E+04
   6 F= -.14862748E+04 E0= -.14862748E+04  d E =-.148627E+04
   7 F= -.14862775E+04 E0= -.14862775E+04  d E =-.148628E+04
   8 F= -.14862770E+04 E0= -.14862770E+04  d E =-.148628E+04
   9 F= -.14862800E+04 E0= -.14862800E+04  d E =-.148628E+04
  10 F= -.14862799E+04 E0= -.14862799E+04  d E =-.148628E+04
  11 F= -.14862813E+04 E0= -.14862813E+04  d E =-.148628E+04
  12 F= -.14862765E+04 E0= -.14862765E+04  d E =-.148628E+04
  13 F= -.14862816E+04 E0= -.14862816E+04  d E =-.148628E+04
   1 F= -.14862801E+04 E0= -.14862801E+04  d E =-.257414E-11

       N       E                     dE             d eps       ncg     rms          rms(c)
...
DAV:   4    -0.148627499659E+04   -0.14173E-02   -0.28748E-01   560   0.120E+00    0.108E+00
DAV:   5    -0.148628181798E+04   -0.68214E-02   -0.89812E-02   640   0.740E-01    0.982E-01
DAV:   6    -0.148628156194E+04    0.25603E-03   -0.91119E-03   520   0.239E-01    0.884E-01
DAV:   7    -0.148628048278E+04    0.10792E-02   -0.29195E-03   504   0.123E-01    0.413E-01
DAV:   8    -0.148628017847E+04    0.30432E-03   -0.35049E-03   512   0.138E-01    0.284E-01
DAV:   9    -0.148628006449E+04    0.11398E-03   -0.10025E-03   512   0.736E-02
   1 F= -.14862801E+04 E0= -.14862801E+04  d E =-.257414E-11

  free  energy   TOTEN  =     -1486.28006449 eV
  energy  without entropy=    -1486.28006449  energy(sigma->0) =    -1486.28006449
```

With the other k-point the same atoms gave this.

```
   1 F= -.14862964E+04 E0= -.14862964E+04  d E =-.123191E-17
```

Among the native defects, the two relaxed states gave these values.

| State | E_defect − E_perfect (eV) | Far atoms' constant (V) | E_corr (eV) | E_f against the pure elements, at E_F = 0 (eV) |
|---|---|---|---|---|
| Ag-on-Au antisite at 0 | 29.057 | 0.000 | 0.000 | −0.28 |
| Au-on-Ag antisite at 0 | −28.603 | 0.000 | 0.000 | 0.74 |

The pair's cell lies −1486.2801 − (−1486.7028) = 0.423 eV from the perfect one, and its largest force ended at 0.021 eV/Å. The relaxation and the second sampling of k took 21 min of wall time on 16 CPU cores. Far apart the two are cheapest at charges 0 and 0, where they cost (29.057) + (0.000) + (−28.603) + (0.000) = 0.454 eV, counting each one's difference and its correction. Their binding energy is 0.454 − (0.423) = 0.03 ± 0.02 eV, where a positive value means that they attract. The error bar covers the k-points, the corrections and the three relaxations, and leaves out strain between images and the functional. An exchange adds and removes nothing, so the pair costs 0.42 eV under any conditions.

## The Au-on-Li antisite with the Li-on-Au antisite

The two sites are 3.49 Å apart in the perfect crystal. VASP printed this energy after each step of the relaxation, in eV, and then these last iterations.

```
   1 F= -.14857045E+04 E0= -.14857045E+04  d E =-.657890E-16
   1 F= -.14858097E+04 E0= -.14858097E+04  d E =-.148581E+04
   2 F= -.14858411E+04 E0= -.14858411E+04  d E =-.148584E+04
   3 F= -.14858720E+04 E0= -.14858720E+04  d E =-.148587E+04
   4 F= -.14859127E+04 E0= -.14859127E+04  d E =-.148591E+04
   5 F= -.14859395E+04 E0= -.14859395E+04  d E =-.148594E+04
   6 F= -.14859780E+04 E0= -.14859780E+04  d E =-.148598E+04
   7 F= -.14860248E+04 E0= -.14860248E+04  d E =-.148602E+04
   8 F= -.14860391E+04 E0= -.14860391E+04  d E =-.148604E+04
   9 F= -.14860534E+04 E0= -.14860534E+04  d E =-.148605E+04
  10 F= -.14860624E+04 E0= -.14860624E+04  d E =-.148606E+04
  11 F= -.14860687E+04 E0= -.14860687E+04  d E =-.148607E+04
  12 F= -.14860747E+04 E0= -.14860747E+04  d E =-.148607E+04
  13 F= -.14860807E+04 E0= -.14860807E+04  d E =-.148608E+04
  14 F= -.14860854E+04 E0= -.14860854E+04  d E =-.148609E+04
  15 F= -.14860896E+04 E0= -.14860896E+04  d E =-.148609E+04
  16 F= -.14860932E+04 E0= -.14860932E+04  d E =-.148609E+04
  17 F= -.14860963E+04 E0= -.14860963E+04  d E =-.148610E+04
  18 F= -.14860988E+04 E0= -.14860988E+04  d E =-.148610E+04
  19 F= -.14861027E+04 E0= -.14861027E+04  d E =-.148610E+04
  20 F= -.14861064E+04 E0= -.14861064E+04  d E =-.148611E+04
  21 F= -.14861100E+04 E0= -.14861100E+04  d E =-.148611E+04
  22 F= -.14861152E+04 E0= -.14861152E+04  d E =-.148612E+04
  23 F= -.14861144E+04 E0= -.14861144E+04  d E =-.148611E+04
  24 F= -.14861192E+04 E0= -.14861192E+04  d E =-.148612E+04
  25 F= -.14861223E+04 E0= -.14861223E+04  d E =-.148612E+04
  26 F= -.14861254E+04 E0= -.14861254E+04  d E =-.148613E+04
  27 F= -.14861292E+04 E0= -.14861292E+04  d E =-.148613E+04
  28 F= -.14861343E+04 E0= -.14861343E+04  d E =-.148613E+04
  29 F= -.14861438E+04 E0= -.14861438E+04  d E =-.148614E+04
  30 F= -.14861422E+04 E0= -.14861422E+04  d E =-.148614E+04
  31 F= -.14861554E+04 E0= -.14861554E+04  d E =-.148616E+04
  32 F= -.14861625E+04 E0= -.14861625E+04  d E =-.148616E+04
  33 F= -.14861715E+04 E0= -.14861715E+04  d E =-.148617E+04
  34 F= -.14861779E+04 E0= -.14861779E+04  d E =-.148618E+04
  35 F= -.14861848E+04 E0= -.14861848E+04  d E =-.148618E+04
  36 F= -.14861902E+04 E0= -.14861902E+04  d E =-.148619E+04
  37 F= -.14861960E+04 E0= -.14861960E+04  d E =-.148620E+04
  38 F= -.14861982E+04 E0= -.14861982E+04  d E =-.148620E+04
  39 F= -.14862005E+04 E0= -.14862005E+04  d E =-.148620E+04
  40 F= -.14862050E+04 E0= -.14862050E+04  d E =-.148620E+04
  41 F= -.14862083E+04 E0= -.14862083E+04  d E =-.148621E+04
  42 F= -.14862106E+04 E0= -.14862106E+04  d E =-.148621E+04
  43 F= -.14862138E+04 E0= -.14862138E+04  d E =-.148621E+04
  44 F= -.14862176E+04 E0= -.14862176E+04  d E =-.148622E+04
  45 F= -.14862214E+04 E0= -.14862214E+04  d E =-.148622E+04
  46 F= -.14862311E+04 E0= -.14862311E+04  d E =-.148623E+04
  47 F= -.14862374E+04 E0= -.14862374E+04  d E =-.148624E+04
  48 F= -.14862463E+04 E0= -.14862463E+04  d E =-.148625E+04
  49 F= -.14862514E+04 E0= -.14862514E+04  d E =-.148625E+04
  50 F= -.14862517E+04 E0= -.14862517E+04  d E =-.148625E+04
  51 F= -.14862542E+04 E0= -.14862542E+04  d E =-.148625E+04
  52 F= -.14862582E+04 E0= -.14862582E+04  d E =-.148626E+04
   1 F= -.14862595E+04 E0= -.14862595E+04  d E =-.522483E-22

       N       E                     dE             d eps       ncg     rms          rms(c)
DAV:   1    -0.148638064735E+04   -0.14864E+04   -0.83122E+00   496   0.523E+00    0.440E+00
DAV:   2    -0.148628032686E+04    0.10032E+00   -0.49285E-01   520   0.152E+00    0.135E+00
DAV:   3    -0.148626014137E+04    0.20185E-01   -0.10934E-01   544   0.689E-01    0.867E-01
DAV:   4    -0.148625847813E+04    0.16632E-02   -0.46993E-02   536   0.422E-01    0.252E-01
DAV:   5    -0.148625956943E+04   -0.10913E-02   -0.11761E-02   528   0.207E-01    0.397E-01
DAV:   6    -0.148625946983E+04    0.99594E-04   -0.76397E-04   464   0.639E-02
   1 F= -.14862595E+04 E0= -.14862595E+04  d E =-.522483E-22

  free  energy   TOTEN  =     -1486.25946983 eV
  energy  without entropy=    -1486.25946983  energy(sigma->0) =    -1486.25946983
```

With the other k-point the same atoms gave this.

```
   1 F= -.14862686E+04 E0= -.14862686E+04  d E =-.269810E-21
```

Among the native defects, the two relaxed states gave these values.

| State | E_defect − E_perfect (eV) | Far atoms' constant (V) | E_corr (eV) | E_f against the pure elements, at E_F = 0 (eV) |
|---|---|---|---|---|
| Au-on-Li antisite at 0 | −45.158 | 0.000 | 0.000 | 2.91 |
| Li-on-Au antisite at 0 | 45.822 | 0.000 | 0.000 | −2.24 |

The pair's cell lies −1486.2595 − (−1486.7028) = 0.443 eV from the perfect one, and its largest force ended at 0.022 eV/Å. The relaxation and the second sampling of k took 44 min of wall time on 16 CPU cores. Far apart the two are cheapest at charges 0 and 0, where they cost (−45.158) + (0.000) + (45.822) + (0.000) = 0.664 eV, counting each one's difference and its correction. Their binding energy is 0.664 − (0.443) = 0.22 ± 0.02 eV, where a positive value means that they attract. The error bar covers the k-points, the corrections and the three relaxations, and leaves out strain between images and the functional. An exchange adds and removes nothing, so the pair costs 0.44 eV under any conditions.

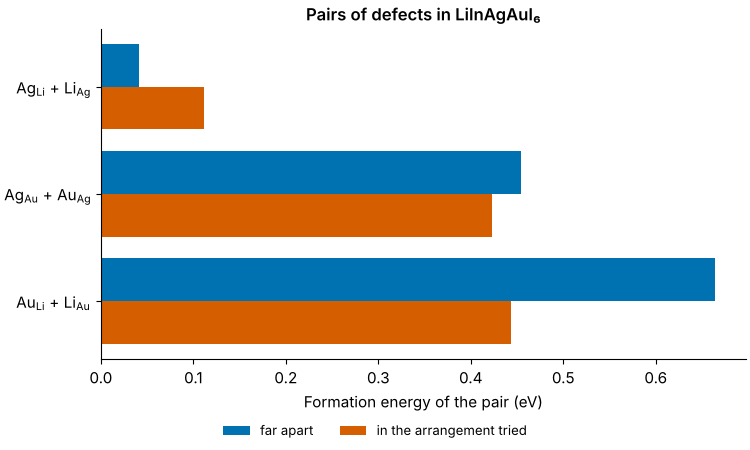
Each neutral pair's formation energy with its two defects far apart, and with the second on the nearest site of its kind to the first one's chosen site, which needn't be the closest pair in the crystal. The difference is their binding energy. A subscript is the site.

One arrangement of each pair was tried: the first defect on its chosen site, and the second on the nearest to that, which needn't be its own best. Another may bind more strongly.
